# Thermoelectric transport: Mg3Ga2B4O12, polymorph F1

The bands are VASP's, in r²SCAN, with a Hubbard U where the polymorph has one.

The nominal charges in Mg3Ga2B4O12 are Mg +2, Ga +3, B +3 and O -2.

## Thermoelectric transport in Mg3Ga2B4O12 (F1)

The values are those of state F1-1, which stands for the polymorph. The bands, and any rates of scattering, are those of the calculation of the carriers.

### From the bands alone

The Seebeck coefficient S is the mean entropy that a carrier takes with it, over its charge. It depends on how the time between collisions changes with energy, and not on its size, so with few carriers, all of one kind, the bands nearly settle it. Rigid bands are filled to each doping. Two simple models show how much it hangs on the scattering: one time for all carriers, and a rate in proportion to the density of states, as sound waves give. σ/τ is the conductivity for each second of that one time. A mean S is tr(σS)/tr σ, in which each direction counts by its conductivity, so off-diagonal terms can put it outside the three entries shown. The second model's rate can turn the sign of S, which is that model's doing and no prediction. Where heat excites about as many carriers as the doping gives, electrons and holes cancel in S, which then hangs on the gap and on the ratio of their times.

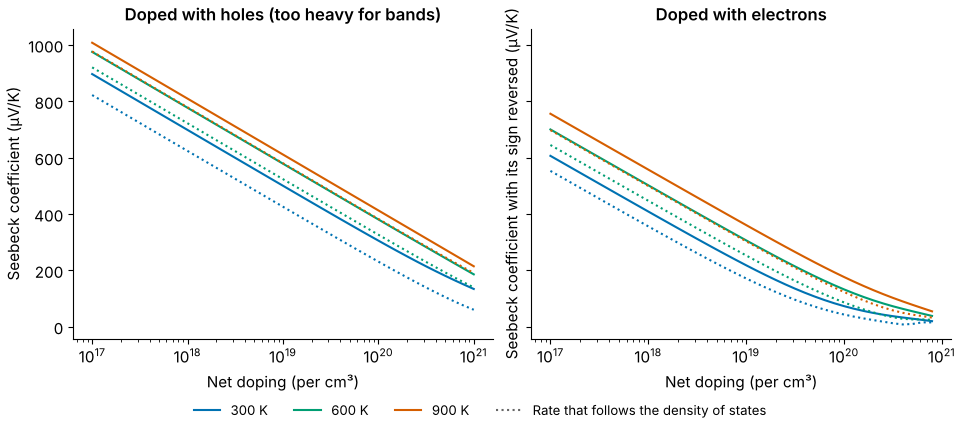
The Seebeck coefficient of Mg3Ga2B4O12 (F1) from its bands alone, for grains side by side. Solid lines give every carrier the same time between collisions, and dotted ones a rate of scattering in proportion to the density of states. Where the carriers are too heavy for bands, the values are only formal.

With holes, which are too heavy for band transport, so that these are formal values, BoltzTraP2's sums give the following, with S in μV/K:

| T (K) | Net doping per cm³ | Fermi level into the band (eV) | S xx | S yy | S zz | Mean S | Mean S in the second model | σ/τ (S/(m s)) |
| --- | --- | --- | --- | --- | --- | --- | --- | --- |
| 300 | 10¹⁷ | −0.207 | +887 | +916 | +912 | +897 | +822 | 6.37×10¹⁴ |
| 300 | 3×10¹⁷ | −0.179 | +792 | +821 | +817 | +802 | +728 | 1.91×10¹⁵ |
| 300 | 10¹⁸ | −0.148 | +689 | +718 | +714 | +699 | +624 | 6.37×10¹⁵ |
| 300 | 3×10¹⁸ | −0.119 | +594 | +623 | +619 | +604 | +529 | 1.91×10¹⁶ |
| 300 | 10¹⁹ | −0.088 | +490 | +519 | +516 | +501 | +426 | 6.36×10¹⁶ |
| 300 | 3×10¹⁹ | −0.059 | +397 | +425 | +422 | +407 | +332 | 1.90×10¹⁷ |
| 300 | 10²⁰ | −0.026 | +295 | +324 | +322 | +306 | +231 | 6.22×10¹⁷ |
| 300 | 3×10²⁰ | +0.007 | +207 | +235 | +237 | +218 | +143 | 1.78×10¹⁸ |
| 300 | 10²¹ | +0.051 | +120 | +148 | +156 | +134 | +60 | 5.13×10¹⁸ |
| 600 | 10¹⁷ | −0.482 | +963 | +1000 | +988 | +976 | +921 | 3.97×10¹⁴ |
| 600 | 3×10¹⁷ | −0.426 | +868 | +905 | +893 | +881 | +826 | 1.19×10¹⁵ |
| 600 | 10¹⁸ | −0.363 | +764 | +802 | +789 | +777 | +722 | 3.97×10¹⁵ |
| 600 | 3×10¹⁸ | −0.307 | +670 | +707 | +695 | +683 | +628 | 1.19×10¹⁶ |
| 600 | 10¹⁹ | −0.244 | +566 | +603 | +591 | +579 | +524 | 3.96×10¹⁶ |
| 600 | 3×10¹⁹ | −0.187 | +471 | +509 | +496 | +484 | +430 | 1.19×10¹⁷ |
| 600 | 10²⁰ | −0.124 | +368 | +406 | +393 | +381 | +327 | 3.91×10¹⁷ |
| 600 | 3×10²⁰ | −0.065 | +274 | +312 | +299 | +287 | +235 | 1.14×10¹⁸ |
| 600 | 10²¹ | +0.005 | +173 | +212 | +196 | +186 | +139 | 3.47×10¹⁸ |
| 900 | 10¹⁷ | −0.776 | +999 | +1036 | +1011 | +1008 | +977 | 2.84×10¹⁴ |
| 900 | 3×10¹⁷ | −0.691 | +904 | +942 | +916 | +913 | +883 | 8.53×10¹⁴ |
| 900 | 10¹⁸ | −0.597 | +800 | +838 | +812 | +810 | +779 | 2.84×10¹⁵ |
| 900 | 3×10¹⁸ | −0.512 | +705 | +743 | +718 | +715 | +684 | 8.53×10¹⁵ |
| 900 | 10¹⁹ | −0.419 | +602 | +640 | +614 | +611 | +580 | 2.84×10¹⁶ |
| 900 | 3×10¹⁹ | −0.333 | +507 | +545 | +519 | +517 | +486 | 8.51×10¹⁶ |
| 900 | 10²⁰ | −0.239 | +403 | +441 | +415 | +413 | +383 | 2.82×10¹⁷ |
| 900 | 3×10²⁰ | −0.152 | +309 | +347 | +320 | +318 | +289 | 8.28×10¹⁷ |
| 900 | 10²¹ | −0.051 | +206 | +244 | +215 | +215 | +191 | 2.58×10¹⁸ |

With four different tenths of the k-points left out of the fit, the mean S at 300 K and 10¹⁹ holes per cm³ is +500.1, +501.3, +500.4 and +500.3.

With electrons, BoltzTraP2's sums give the following, with S in μV/K:

| T (K) | Net doping per cm³ | Fermi level into the band (eV) | S xx | S yy | S zz | Mean S | Mean S in the second model | σ/τ (S/(m s)) |
| --- | --- | --- | --- | --- | --- | --- | --- | --- |
| 300 | 10¹⁷ | −0.117 | −604 | −610 | −604 | −607 | −553 | 5.37×10¹⁵ |
| 300 | 3×10¹⁷ | −0.089 | −509 | −516 | −510 | −512 | −459 | 1.61×10¹⁶ |
| 300 | 10¹⁸ | −0.057 | −406 | −413 | −406 | −409 | −356 | 5.36×10¹⁶ |
| 300 | 3×10¹⁸ | −0.027 | −313 | −320 | −314 | −316 | −265 | 1.61×10¹⁷ |
| 300 | 10¹⁹ | +0.011 | −215 | −222 | −216 | −218 | −171 | 5.31×10¹⁷ |
| 300 | 3×10¹⁹ | +0.057 | −135 | −142 | −136 | −139 | −99 | 1.56×10¹⁸ |
| 300 | 10²⁰ | +0.140 | −68 | −77 | −72 | −73 | −43 | 4.95×10¹⁸ |
| 300 | 3×10²⁰ | +0.278 | −26 | −43 | −40 | −39 | −14 | 1.34×10¹⁹ |
| 600 | 10¹⁷ | −0.291 | −691 | −707 | −698 | −700 | −645 | 5.08×10¹⁵ |
| 600 | 3×10¹⁷ | −0.234 | −596 | −612 | −604 | −606 | −551 | 1.52×10¹⁶ |
| 600 | 10¹⁸ | −0.172 | −492 | −509 | −500 | −502 | −447 | 5.07×10¹⁶ |
| 600 | 3×10¹⁸ | −0.114 | −398 | −415 | −406 | −408 | −353 | 1.52×10¹⁷ |
| 600 | 10¹⁹ | −0.047 | −296 | −313 | −305 | −307 | −253 | 5.04×10¹⁷ |
| 600 | 3×10¹⁹ | +0.022 | −207 | −225 | −216 | −218 | −167 | 1.49×10¹⁸ |
| 600 | 10²⁰ | +0.122 | −118 | −140 | −132 | −133 | −86 | 4.78×10¹⁸ |
| 600 | 3×10²⁰ | +0.266 | −48 | −83 | −77 | −75 | −35 | 1.30×10¹⁹ |
| 900 | 10¹⁷ | −0.488 | −736 | −766 | −755 | −756 | −698 | 4.78×10¹⁵ |
| 900 | 3×10¹⁷ | −0.403 | −641 | −671 | −661 | −661 | −603 | 1.43×10¹⁶ |
| 900 | 10¹⁸ | −0.309 | −537 | −568 | −557 | −558 | −500 | 4.78×10¹⁶ |
| 900 | 3×10¹⁸ | −0.223 | −443 | −473 | −463 | −464 | −405 | 1.43×10¹⁷ |
| 900 | 10¹⁹ | −0.127 | −340 | −371 | −360 | −361 | −303 | 4.76×10¹⁷ |
| 900 | 3×10¹⁹ | −0.032 | −247 | −280 | −269 | −270 | −213 | 1.41×10¹⁸ |
| 900 | 10²⁰ | +0.091 | −150 | −187 | −177 | −177 | −123 | 4.54×10¹⁸ |
| 900 | 3×10²⁰ | +0.248 | −67 | −117 | −106 | −106 | −60 | 1.24×10¹⁹ |

With four different tenths of the k-points left out of the fit, the mean S at 300 K and 10¹⁹ electrons per cm³ is −218.2, −218.2, −217.2 and −218.3.

### Limits

The error bar on a Seebeck coefficient from the bands alone is its largest change when a tenth of the k-points is left out of the fit. That covers the sampling alone, and not the functional or the model. No power factor is given for holes. The holes' conductivity mass is over 3 electron masses, so they would go only about an atomic spacing between collisions, and band transport doesn't describe them. No power factor is given for electrons. It would need the static permittivity and the elastic constants of this cell from DFT. The holes are so heavy that they may hop, and the Seebeck coefficient of a band then doesn't apply. The bands are taken as rigid, and as they are at 0 K. Whether the crystal can be doped so far, or survives these temperatures, isn't decided here.
